# Thermoelectric transport: BaSr2Br3Cl3, polymorph F2

The bands are VASP's, in r²SCAN, with a Hubbard U where the polymorph has one.

The nominal charges in BaSr2Br3Cl3 are Ba +2, Sr +2, Br -1 and Cl -1.

## Thermoelectric transport in BaSr2Br3Cl3 (F2)

The values are means over the orderings F2-1 (28%) and F2-9 (71%), by the shares that they stand for at 300 K. The other 1% of the polymorph is left out, and may differ. Each is treated as a perfect crystal, so the scattering by disorder among them is left out. The bands, and any rates of scattering, are those of the calculation of the carriers.

## Ordering F2-1

### From the bands alone

The Seebeck coefficient S is the mean entropy that a carrier takes with it, over its charge. It depends on how the time between collisions changes with energy, and not on its size, so with few carriers, all of one kind, the bands nearly settle it. Rigid bands are filled to each doping. Two simple models show how much it hangs on the scattering: one time for all carriers, and a rate in proportion to the density of states, as sound waves give. σ/τ is the conductivity for each second of that one time. A mean S is tr(σS)/tr σ, in which each direction counts by its conductivity, so off-diagonal terms can put it outside the three entries shown. The second model's rate can turn the sign of S, which is that model's doing and no prediction. Where heat excites about as many carriers as the doping gives, electrons and holes cancel in S, which then hangs on the gap and on the ratio of their times.

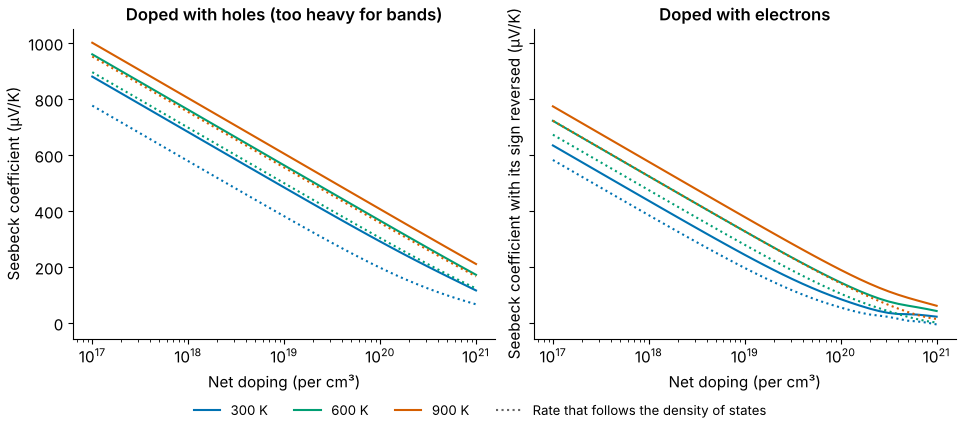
The Seebeck coefficient of ordering F2-1 of BaSr2Br3Cl3 (F2) from its bands alone, for grains side by side. Solid lines give every carrier the same time between collisions, and dotted ones a rate of scattering in proportion to the density of states. Where the carriers are too heavy for bands, the values are only formal.

With holes, which are too heavy for band transport, so that these are formal values, BoltzTraP2's sums give the following, with S in μV/K:

| T (K) | Net doping per cm³ | Fermi level into the band (eV) | S xx | S yy | S zz | Mean S | Mean S in the second model | σ/τ (S/(m s)) |
| --- | --- | --- | --- | --- | --- | --- | --- | --- |
| 300 | 10¹⁷ | −0.195 | +887 | +884 | +864 | +880 | +777 | 8.57×10¹⁴ |
| 300 | 3×10¹⁷ | −0.166 | +792 | +790 | +769 | +786 | +682 | 2.57×10¹⁵ |
| 300 | 10¹⁸ | −0.135 | +688 | +686 | +666 | +682 | +578 | 8.57×10¹⁵ |
| 300 | 3×10¹⁸ | −0.107 | +594 | +592 | +571 | +588 | +484 | 2.57×10¹⁶ |
| 300 | 10¹⁹ | −0.075 | +490 | +488 | +469 | +484 | +382 | 8.54×10¹⁶ |
| 300 | 3×10¹⁹ | −0.046 | +396 | +395 | +377 | +391 | +290 | 2.54×10¹⁷ |
| 300 | 10²⁰ | −0.013 | +295 | +294 | +281 | +291 | +198 | 8.27×10¹⁷ |
| 300 | 3×10²⁰ | +0.020 | +206 | +207 | +199 | +205 | +126 | 2.35×10¹⁸ |
| 300 | 10²¹ | +0.067 | +113 | +123 | +107 | +116 | +67 | 6.82×10¹⁸ |
| 600 | 10¹⁷ | −0.463 | +954 | +964 | +959 | +960 | +896 | 5.68×10¹⁴ |
| 600 | 3×10¹⁷ | −0.406 | +860 | +869 | +865 | +865 | +801 | 1.70×10¹⁵ |
| 600 | 10¹⁸ | −0.344 | +756 | +766 | +761 | +762 | +698 | 5.68×10¹⁵ |
| 600 | 3×10¹⁸ | −0.287 | +661 | +671 | +666 | +667 | +603 | 1.70×10¹⁶ |
| 600 | 10¹⁹ | −0.224 | +558 | +567 | +563 | +563 | +500 | 5.67×10¹⁶ |
| 600 | 3×10¹⁹ | −0.167 | +463 | +473 | +468 | +469 | +406 | 1.70×10¹⁷ |
| 600 | 10²⁰ | −0.104 | +360 | +370 | +366 | +366 | +304 | 5.59×10¹⁷ |
| 600 | 3×10²⁰ | −0.044 | +265 | +276 | +273 | +272 | +214 | 1.63×10¹⁸ |
| 600 | 10²¹ | +0.029 | +163 | +176 | +177 | +172 | +123 | 4.90×10¹⁸ |
| 900 | 10¹⁷ | −0.752 | +993 | +1000 | +1014 | +1001 | +952 | 4.09×10¹⁴ |
| 900 | 3×10¹⁷ | −0.667 | +899 | +906 | +919 | +907 | +857 | 1.23×10¹⁵ |
| 900 | 10¹⁸ | −0.574 | +795 | +802 | +816 | +803 | +754 | 4.09×10¹⁵ |
| 900 | 3×10¹⁸ | −0.489 | +701 | +707 | +721 | +709 | +659 | 1.23×10¹⁶ |
| 900 | 10¹⁹ | −0.395 | +597 | +604 | +617 | +605 | +555 | 4.09×10¹⁶ |
| 900 | 3×10¹⁹ | −0.310 | +502 | +509 | +523 | +510 | +461 | 1.22×10¹⁷ |
| 900 | 10²⁰ | −0.216 | +399 | +405 | +420 | +407 | +358 | 4.05×10¹⁷ |
| 900 | 3×10²⁰ | −0.128 | +305 | +311 | +326 | +313 | +265 | 1.19×10¹⁸ |
| 900 | 10²¹ | −0.026 | +202 | +208 | +228 | +211 | +166 | 3.67×10¹⁸ |

With four different tenths of the k-points left out of the fit, the mean S at 300 K and 10¹⁹ holes per cm³ is +483.7, +482.7, +484.8 and +483.7.

With electrons, BoltzTraP2's sums give the following, with S in μV/K:

| T (K) | Net doping per cm³ | Fermi level into the band (eV) | S xx | S yy | S zz | Mean S | Mean S in the second model | σ/τ (S/(m s)) |
| --- | --- | --- | --- | --- | --- | --- | --- | --- |
| 300 | 10¹⁷ | −0.126 | −635 | −638 | −629 | −634 | −582 | 4.28×10¹⁵ |
| 300 | 3×10¹⁷ | −0.097 | −541 | −543 | −535 | −540 | −488 | 1.28×10¹⁶ |
| 300 | 10¹⁸ | −0.066 | −437 | −440 | −431 | −437 | −385 | 4.28×10¹⁶ |
| 300 | 3×10¹⁸ | −0.036 | −344 | −346 | −338 | −343 | −293 | 1.28×10¹⁷ |
| 300 | 10¹⁹ | 0.000 | −244 | −247 | −238 | −244 | −197 | 4.26×10¹⁷ |
| 300 | 3×10¹⁹ | +0.041 | −161 | −164 | −153 | −160 | −119 | 1.26×10¹⁸ |
| 300 | 10²⁰ | +0.113 | −87 | −91 | −74 | −85 | −55 | 4.05×10¹⁸ |
| 300 | 3×10²⁰ | +0.233 | −41 | −46 | −8 | −37 | −23 | 1.04×10¹⁹ |
| 300 | 10²¹ | +0.479 | −12 | −31 | −15 | −23 | +5 | 2.80×10¹⁹ |
| 600 | 10¹⁷ | −0.308 | −725 | −732 | −704 | −722 | −673 | 4.03×10¹⁵ |
| 600 | 3×10¹⁷ | −0.251 | −631 | −637 | −609 | −628 | −578 | 1.21×10¹⁶ |
| 600 | 10¹⁸ | −0.188 | −527 | −534 | −506 | −524 | −475 | 4.03×10¹⁶ |
| 600 | 3×10¹⁸ | −0.131 | −433 | −439 | −411 | −430 | −381 | 1.21×10¹⁷ |
| 600 | 10¹⁹ | −0.065 | −330 | −337 | −309 | −328 | −279 | 4.01×10¹⁷ |
| 600 | 3×10¹⁹ | +0.001 | −240 | −247 | −216 | −237 | −191 | 1.19×10¹⁸ |
| 600 | 10²⁰ | +0.092 | −148 | −156 | −119 | −145 | −105 | 3.80×10¹⁸ |
| 600 | 3×10²⁰ | +0.224 | −80 | −91 | −47 | −79 | −44 | 1.01×10¹⁹ |
| 600 | 10²¹ | +0.468 | −19 | −59 | −27 | −43 | −1 | 2.70×10¹⁹ |
| 900 | 10¹⁷ | −0.512 | −775 | −789 | −746 | −774 | −723 | 3.74×10¹⁵ |
| 900 | 3×10¹⁷ | −0.426 | −680 | −694 | −651 | −680 | −628 | 1.12×10¹⁶ |
| 900 | 10¹⁸ | −0.333 | −576 | −591 | −547 | −576 | −524 | 3.74×10¹⁶ |
| 900 | 3×10¹⁸ | −0.247 | −482 | −496 | −453 | −481 | −430 | 1.12×10¹⁷ |
| 900 | 10¹⁹ | −0.151 | −379 | −394 | −349 | −378 | −327 | 3.72×10¹⁷ |
| 900 | 3×10¹⁹ | −0.059 | −286 | −301 | −256 | −286 | −236 | 1.11×10¹⁸ |
| 900 | 10²⁰ | +0.058 | −188 | −206 | −157 | −190 | −142 | 3.56×10¹⁸ |
| 900 | 3×10²⁰ | +0.204 | −108 | −133 | −83 | −116 | −68 | 9.69×10¹⁸ |
| 900 | 10²¹ | +0.453 | −27 | −84 | −35 | −62 | −14 | 2.59×10¹⁹ |

With four different tenths of the k-points left out of the fit, the mean S at 300 K and 10¹⁹ electrons per cm³ is −243.4, −243.7, −243.3 and −243.7.

## Ordering F2-9

### From the bands alone

The Seebeck coefficient S is the mean entropy that a carrier takes with it, over its charge. It depends on how the time between collisions changes with energy, and not on its size, so with few carriers, all of one kind, the bands nearly settle it. Rigid bands are filled to each doping. Two simple models show how much it hangs on the scattering: one time for all carriers, and a rate in proportion to the density of states, as sound waves give. σ/τ is the conductivity for each second of that one time. A mean S is tr(σS)/tr σ, in which each direction counts by its conductivity, so off-diagonal terms can put it outside the three entries shown. The second model's rate can turn the sign of S, which is that model's doing and no prediction. Where heat excites about as many carriers as the doping gives, electrons and holes cancel in S, which then hangs on the gap and on the ratio of their times.

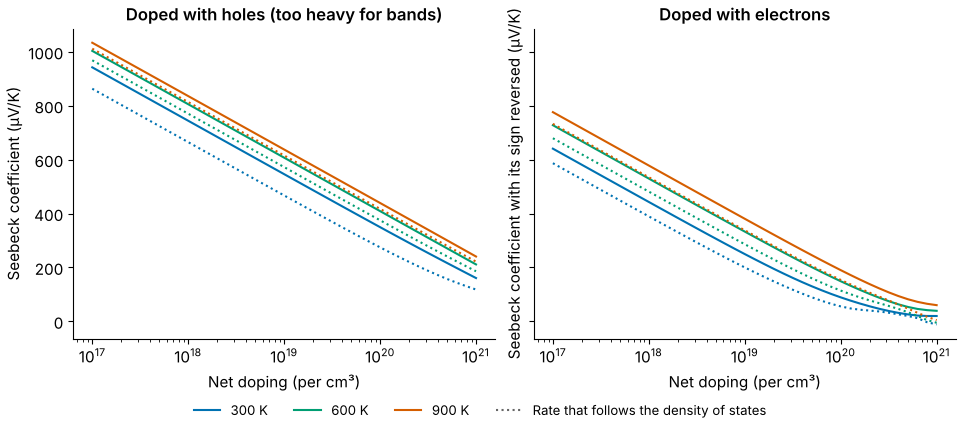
The Seebeck coefficient of ordering F2-9 of BaSr2Br3Cl3 (F2) from its bands alone, for grains side by side. Solid lines give every carrier the same time between collisions, and dotted ones a rate of scattering in proportion to the density of states. Where the carriers are too heavy for bands, the values are only formal.

With holes, which are too heavy for band transport, so that these are formal values, BoltzTraP2's sums give the following, with S in μV/K:

| T (K) | Net doping per cm³ | Fermi level into the band (eV) | S xx | S yy | S zz | Mean S | Mean S in the second model | σ/τ (S/(m s)) |
| --- | --- | --- | --- | --- | --- | --- | --- | --- |
| 300 | 10¹⁷ | −0.217 | +945 | +940 | +944 | +943 | +863 | 5.55×10¹⁴ |
| 300 | 3×10¹⁷ | −0.189 | +850 | +846 | +850 | +848 | +769 | 1.66×10¹⁵ |
| 300 | 10¹⁸ | −0.158 | +746 | +742 | +746 | +744 | +665 | 5.55×10¹⁵ |
| 300 | 3×10¹⁸ | −0.129 | +652 | +648 | +652 | +650 | +570 | 1.66×10¹⁶ |
| 300 | 10¹⁹ | −0.098 | +548 | +544 | +548 | +546 | +467 | 5.54×10¹⁶ |
| 300 | 3×10¹⁹ | −0.069 | +454 | +450 | +453 | +452 | +374 | 1.66×10¹⁷ |
| 300 | 10²⁰ | −0.037 | +352 | +348 | +350 | +349 | +274 | 5.46×10¹⁷ |
| 300 | 3×10²⁰ | −0.006 | +260 | +257 | +257 | +258 | +191 | 1.59×10¹⁸ |
| 300 | 10²¹ | +0.033 | +160 | +163 | +156 | +160 | +118 | 4.87×10¹⁸ |
| 600 | 10¹⁷ | −0.498 | +998 | +1005 | +1010 | +1004 | +969 | 3.92×10¹⁴ |
| 600 | 3×10¹⁷ | −0.441 | +903 | +911 | +916 | +909 | +874 | 1.18×10¹⁵ |
| 600 | 10¹⁸ | −0.379 | +800 | +807 | +813 | +806 | +771 | 3.92×10¹⁵ |
| 600 | 3×10¹⁸ | −0.322 | +705 | +713 | +718 | +711 | +676 | 1.18×10¹⁶ |
| 600 | 10¹⁹ | −0.260 | +601 | +609 | +615 | +607 | +572 | 3.92×10¹⁶ |
| 600 | 3×10¹⁹ | −0.203 | +507 | +514 | +520 | +513 | +478 | 1.17×10¹⁷ |
| 600 | 10²⁰ | −0.140 | +403 | +411 | +416 | +409 | +375 | 3.89×10¹⁷ |
| 600 | 3×10²⁰ | −0.081 | +308 | +316 | +322 | +314 | +283 | 1.15×10¹⁸ |
| 600 | 10²¹ | −0.012 | +203 | +213 | +220 | +211 | +186 | 3.63×10¹⁸ |
| 900 | 10¹⁷ | −0.795 | +1025 | +1033 | +1053 | +1034 | +1012 | 3.04×10¹⁴ |
| 900 | 3×10¹⁷ | −0.709 | +931 | +939 | +959 | +940 | +917 | 9.12×10¹⁴ |
| 900 | 10¹⁸ | −0.616 | +827 | +835 | +855 | +836 | +814 | 3.04×10¹⁵ |
| 900 | 3×10¹⁸ | −0.531 | +732 | +740 | +761 | +741 | +719 | 9.12×10¹⁵ |
| 900 | 10¹⁹ | −0.437 | +629 | +637 | +657 | +638 | +615 | 3.04×10¹⁶ |
| 900 | 3×10¹⁹ | −0.352 | +534 | +542 | +562 | +543 | +521 | 9.10×10¹⁶ |
| 900 | 10²⁰ | −0.258 | +430 | +438 | +459 | +439 | +417 | 3.02×10¹⁷ |
| 900 | 3×10²⁰ | −0.171 | +335 | +343 | +365 | +344 | +323 | 8.96×10¹⁷ |
| 900 | 10²¹ | −0.071 | +230 | +239 | +262 | +240 | +221 | 2.86×10¹⁸ |

With four different tenths of the k-points left out of the fit, the mean S at 300 K and 10¹⁹ holes per cm³ is +545.2, +545.3, +545.0 and +545.2.

With electrons, BoltzTraP2's sums give the following, with S in μV/K:

| T (K) | Net doping per cm³ | Fermi level into the band (eV) | S xx | S yy | S zz | Mean S | Mean S in the second model | σ/τ (S/(m s)) |
| --- | --- | --- | --- | --- | --- | --- | --- | --- |
| 300 | 10¹⁷ | −0.128 | −644 | −646 | −627 | −641 | −587 | 4.02×10¹⁵ |
| 300 | 3×10¹⁷ | −0.100 | −550 | −552 | −533 | −546 | −492 | 1.21×10¹⁶ |
| 300 | 10¹⁸ | −0.068 | −446 | −449 | −429 | −443 | −389 | 4.02×10¹⁶ |
| 300 | 3×10¹⁸ | −0.038 | −353 | −355 | −335 | −349 | −297 | 1.20×10¹⁷ |
| 300 | 10¹⁹ | −0.003 | −253 | −256 | −234 | −249 | −200 | 3.98×10¹⁷ |
| 300 | 3×10¹⁹ | +0.037 | −170 | −172 | −147 | −165 | −121 | 1.17×10¹⁸ |
| 300 | 10²⁰ | +0.104 | −95 | −98 | −58 | −89 | −55 | 3.65×10¹⁸ |
| 300 | 3×10²⁰ | +0.215 | −43 | −47 | +4 | −40 | −33 | 9.22×10¹⁸ |
| 300 | 10²¹ | +0.499 | −7 | −25 | −45 | −20 | +12 | 2.38×10¹⁹ |
| 600 | 10¹⁷ | −0.313 | −735 | −741 | −690 | −728 | −679 | 3.66×10¹⁵ |
| 600 | 3×10¹⁷ | −0.256 | −640 | −646 | −595 | −633 | −585 | 1.10×10¹⁶ |
| 600 | 10¹⁸ | −0.194 | −537 | −542 | −492 | −530 | −481 | 3.65×10¹⁶ |
| 600 | 3×10¹⁸ | −0.136 | −443 | −448 | −397 | −435 | −387 | 1.09×10¹⁷ |
| 600 | 10¹⁹ | −0.071 | −340 | −346 | −294 | −333 | −286 | 3.63×10¹⁷ |
| 600 | 3×10¹⁹ | −0.006 | −249 | −255 | −200 | −242 | −198 | 1.07×10¹⁸ |
| 600 | 10²⁰ | +0.082 | −155 | −162 | −98 | −149 | −114 | 3.39×10¹⁸ |
| 600 | 3×10²⁰ | +0.209 | −80 | −88 | −16 | −78 | −59 | 8.96×10¹⁸ |
| 600 | 10²¹ | +0.487 | −19 | −49 | −57 | −39 | +5 | 2.34×10¹⁹ |
| 900 | 10¹⁷ | −0.519 | −781 | −792 | −724 | −776 | −733 | 3.35×10¹⁵ |
| 900 | 3×10¹⁷ | −0.434 | −686 | −697 | −629 | −682 | −638 | 1.01×10¹⁶ |
| 900 | 10¹⁸ | −0.340 | −583 | −594 | −526 | −578 | −535 | 3.35×10¹⁶ |
| 900 | 3×10¹⁸ | −0.254 | −488 | −499 | −431 | −484 | −440 | 1.00×10¹⁷ |
| 900 | 10¹⁹ | −0.159 | −385 | −396 | −327 | −381 | −338 | 3.33×10¹⁷ |
| 900 | 3×10¹⁹ | −0.067 | −292 | −303 | −233 | −288 | −247 | 9.88×10¹⁷ |
| 900 | 10²⁰ | +0.048 | −193 | −205 | −131 | −190 | −154 | 3.16×10¹⁸ |
| 900 | 3×10²⁰ | +0.194 | −108 | −125 | −48 | −111 | −81 | 8.61×10¹⁸ |
| 900 | 10²¹ | +0.470 | −35 | −74 | −65 | −60 | −4 | 2.29×10¹⁹ |

With four different tenths of the k-points left out of the fit, the mean S at 300 K and 10¹⁹ electrons per cm³ is −249.4, −249.5, −249.3 and −249.5.

### Limits

The error bar on a Seebeck coefficient from the bands alone is its largest change when a tenth of the k-points is left out of the fit. That covers the sampling alone, and not the functional or the model. Two of the holes' bands meet within 0.1 eV of the edge. The series rounds such a crossing, which can move the mass by more than its error bar. Spin–orbit coupling is left out of F2-1 and F2-9, though heavy elements make up much of a band edge in the run that relaxed the cell, so that side's mass is uncertain. No power factor of F2-1 is given for holes. The holes' conductivity mass is over 3 electron masses, so they would go only about an atomic spacing between collisions, and band transport doesn't describe them. No power factor of F2-1 is given for electrons. It would need the static permittivity and the elastic constants of this cell from DFT. The holes are so heavy that they may hop, and the Seebeck coefficient of a band then doesn't apply. The bands are taken as rigid, and as they are at 0 K. Whether the crystal can be doped so far, or survives these temperatures, isn't decided here.
